# Local structure and the atoms' vibrations: Na4SrTe2F2, polymorph F1

The nominal charges in Na4SrTe2F2 are Na +1, Sr +2, Te -2 and F -1.

The phonons here are calculated in the learned interatomic potential that was used for the structure search.

Total scattering and X-ray absorption fine structure see distances between atoms, blurred by vibration. Neighbours tend to move together, so the blur is less than their separate motions would give. For two atoms joined by the unit vector d, the mean square relative displacement is σ² = d·U₁·d + d·U₂·d − 2⟨(d·u₁)(d·u₂)⟩, where U is an atom's own mean square displacement and the last term is summed over all the phonons with their phases.

Polymorph F1's values are those of ordering F1-1 (Cmcm, 18 atoms) alone. It stands for 100% of the weight at 300 K, which is its own and that of any other orderings that weren't calculated and are assigned to it. It is periodic, so disorder among the sites isn't included.

## Polymorph F1

The phonons are the learned potential's, from a supercell of 1872 atoms and a mesh of 16×10×6 wave vectors. Distances are those of its static structure, with no thermal expansion.

### Near contacts

Each row is a set of contacts that symmetry makes equal, in the first shell of its two elements. Two elements are listed if their shortest distance is within 1.25 times the larger of their nearest-neighbour distances. A shell ends at the widest gap in their distances that begins within 1.35 times the shortest. σ² is in Å². The last column is the share of the two atoms' separate motion at 300 K that their moving together removes.

| Pair | Length (Å) | In the primitive cell | σ² at 20 K | σ² at 100 K | σ² at 200 K | σ² at 300 K | σ² at 450 K | σ² at 600 K | Correlation |
| --- | --- | --- | --- | --- | --- | --- | --- | --- | --- |
| Na–F | 2.206 | 4 | 0.0057 | 0.0060 | 0.0077 | 0.0101 | 0.0141 | 0.0183 | 60% |
| Na–F | 2.273 | 4 | 0.0063 | 0.0068 | 0.0092 | 0.0123 | 0.0173 | 0.0226 | 44% |
| Na–F | 2.310 | 4 | 0.0068 | 0.0076 | 0.0106 | 0.0144 | 0.0206 | 0.0269 | 41% |
| Na–F | 2.333 | 4 | 0.0073 | 0.0082 | 0.0117 | 0.0160 | 0.0229 | 0.0301 | 37% |
| Sr–F | 2.445 | 4 | 0.0043 | 0.0047 | 0.0064 | 0.0086 | 0.0122 | 0.0159 | 61% |
| Te–F | 3.483 | 2 | 0.0050 | 0.0065 | 0.0100 | 0.0140 | 0.0203 | 0.0268 | 41% |
| Te–F | 3.807 | 4 | 0.0052 | 0.0073 | 0.0117 | 0.0166 | 0.0243 | 0.0321 | 33% |
| Te–F | 4.011 | 8 | 0.0054 | 0.0072 | 0.0113 | 0.0161 | 0.0234 | 0.0309 | 30% |
| Te–F | 4.019 | 8 | 0.0056 | 0.0077 | 0.0123 | 0.0174 | 0.0255 | 0.0337 | 27% |
| Te–F | 4.019 | 4 | 0.0056 | 0.0076 | 0.0121 | 0.0172 | 0.0251 | 0.0332 | 32% |
| Te–F | 4.022 | 4 | 0.0055 | 0.0074 | 0.0118 | 0.0168 | 0.0245 | 0.0324 | 30% |
| Na–Te | 3.244 | 8 | 0.0066 | 0.0096 | 0.0163 | 0.0235 | 0.0347 | 0.0461 | 29% |
| Na–Te | 3.267 | 8 | 0.0067 | 0.0099 | 0.0169 | 0.0246 | 0.0363 | 0.0481 | 24% |
| Na–Te | 3.274 | 8 | 0.0068 | 0.0100 | 0.0172 | 0.0250 | 0.0369 | 0.0489 | 24% |
| Na–Te | 3.284 | 2 | 0.0072 | 0.0112 | 0.0195 | 0.0284 | 0.0421 | 0.0558 | 25% |
| Na–Te | 3.305 | 4 | 0.0071 | 0.0109 | 0.0190 | 0.0276 | 0.0408 | 0.0542 | 20% |
| Na–Te | 3.348 | 2 | 0.0073 | 0.0115 | 0.0200 | 0.0292 | 0.0432 | 0.0574 | 17% |
| Sr–Te | 3.369 | 4 | 0.0029 | 0.0047 | 0.0082 | 0.0120 | 0.0178 | 0.0236 | 42% |
| Sr–Te | 3.442 | 4 | 0.0033 | 0.0058 | 0.0105 | 0.0154 | 0.0229 | 0.0304 | 38% |
| Sr–Te | 3.954 | 2 | 0.0050 | 0.0117 | 0.0222 | 0.0330 | 0.0493 | 0.0656 | −7% |

Where a shell is narrow, a measurement sees its thermal σ² and the static variance of its lengths added together. By kind, and split at any gap of over 0.2 Å, these are:

| Pair | Contacts in the primitive cell | Mean length (Å) | Static variance (Å²) | Thermal σ² at 20 K (Å²) | At 300 K | Range of lengths (Å) | Range of σ² at 300 K |
| --- | --- | --- | --- | --- | --- | --- | --- |
| Na–F | 16 | 2.280 | 0.0023 | 0.0065 | 0.0132 | 2.206 to 2.333 | 0.0101 to 0.0160 |
| Sr–F | 4 | 2.445 | 0.0000 | 0.0043 | 0.0086 | 2.445 to 2.445 | 0.0086 to 0.0086 |
| Te–F from 3.48 Å | 2 | 3.483 | 0.0000 | 0.0050 | 0.0140 | 3.483 to 3.483 | 0.0140 to 0.0140 |
| Te–F from 3.81 Å | 4 | 3.807 | 0.0000 | 0.0052 | 0.0166 | 3.807 to 3.807 | 0.0166 to 0.0166 |
| Te–F from 4.01 Å | 24 | 4.017 | 0.0000 | 0.0055 | 0.0168 | 4.011 to 4.022 | 0.0161 to 0.0174 |
| Na–Te | 32 | 3.274 | 0.0007 | 0.0068 | 0.0253 | 3.244 to 3.348 | 0.0235 to 0.0292 |
| Sr–Te from 3.37 Å | 8 | 3.405 | 0.0013 | 0.0031 | 0.0137 | 3.369 to 3.442 | 0.0120 to 0.0154 |
| Sr–Te from 3.95 Å | 2 | 3.954 | 0.0000 | 0.0050 | 0.0330 | 3.954 to 3.954 | 0.0330 to 0.0330 |

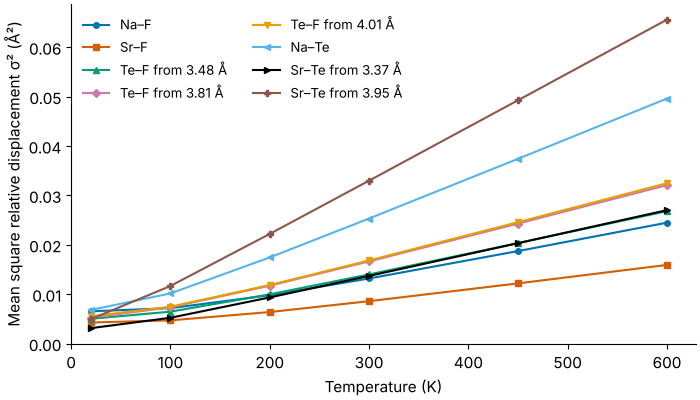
The mean σ² of each kind of near contact in F1. A stiff bond has a small value that rises slowly.

### Pair distribution

Every pair within 13.5 Å adds a Gaussian of variance σ² at its distance. With ρᵢⱼ(r) the pairs of two elements per Å and per atom, each counted from both of its atoms, ρ the atoms per Å³ and w an element's weight, G(r) = Σ wᵢ·wⱼ·ρᵢⱼ(r)/(⟨w⟩²·r) − 4πr·ρ. Here ρ = 1/21.986. For X-rays w is taken as the atomic number, and for neutrons it is the natural element's scattering length in pymatgen's table. At 300 K, in 1/Å²:

| r (Å) | X-rays | neutrons |
| --- | --- | --- |
| 1.20 | −0.69 | −0.69 |
| 1.30 | −0.74 | −0.74 |
| 1.40 | −0.80 | −0.80 |
| 1.50 | −0.86 | −0.86 |
| 1.60 | −0.91 | −0.91 |
| 1.70 | −0.97 | −0.97 |
| 1.80 | −1.03 | −1.03 |
| 1.90 | −1.08 | −1.07 |
| 2.00 | −1.11 | −0.98 |
| 2.10 | −1.01 | −0.37 |
| 2.20 | −0.82 | 0.63 |
| 2.30 | −0.69 | 1.11 |
| 2.40 | −0.62 | 0.99 |
| 2.50 | −0.91 | 0.03 |
| 2.60 | −1.35 | −1.11 |
| 2.70 | −1.52 | −1.50 |
| 2.80 | −1.55 | −1.55 |
| 2.90 | −1.40 | −1.42 |
| 3.00 | −0.81 | −0.83 |
| 3.10 | 0.47 | 0.40 |
| 3.20 | 2.33 | 1.90 |
| 3.30 | 4.07 | 2.78 |
| 3.40 | 4.04 | 2.26 |
| 3.50 | 1.97 | 0.82 |
| 3.60 | 0.05 | −0.25 |
| 3.70 | −0.68 | −0.56 |
| 3.80 | −0.62 | −0.34 |
| 3.90 | −0.12 | 0.38 |
| 4.00 | 0.16 | 0.87 |
| 4.10 | −0.41 | 0.20 |
| 4.20 | −1.22 | −0.84 |
| 4.30 | −1.14 | −0.95 |
| 4.40 | 0.11 | −0.11 |
| 4.50 | 1.76 | 0.76 |
| 4.60 | 2.23 | 0.61 |
| 4.70 | 1.05 | −0.38 |
| 4.80 | −0.66 | −1.16 |
| 4.90 | −1.60 | −1.10 |
| 5.00 | −1.36 | −0.36 |
| 5.10 | −0.68 | 0.28 |
| 5.20 | −0.67 | 0.12 |
| 5.30 | −1.31 | −0.56 |
| 5.40 | −1.30 | −0.66 |
| 5.50 | 0.21 | 0.44 |
| 5.60 | 2.29 | 2.00 |
| 5.70 | 2.75 | 2.34 |
| 5.80 | 1.15 | 1.04 |
| 5.90 | −0.65 | −0.61 |
| 6.00 | −1.59 | −1.62 |
| 6.10 | −2.04 | −1.94 |
| 6.20 | −2.13 | −1.66 |
| 6.30 | −1.43 | −0.92 |
| 6.40 | 0.22 | −0.12 |
| 6.50 | 1.84 | 0.30 |
| 6.60 | 1.85 | 0.16 |
| 6.70 | 0.45 | −0.14 |
| 6.80 | −0.51 | 0.03 |
| 6.90 | −0.43 | 0.45 |
| 7.00 | −0.05 | 0.55 |
| 7.10 | 0.26 | 0.39 |
| 7.20 | 0.64 | 0.36 |
| 7.30 | 1.11 | 0.71 |
| 7.40 | 1.47 | 1.35 |
| 7.50 | 1.40 | 1.85 |
| 7.60 | 0.89 | 1.76 |
| 7.70 | 0.29 | 1.07 |
| 7.80 | −0.05 | 0.15 |
| 7.90 | 0.13 | −0.57 |
| 8.00 | 0.37 | −0.96 |

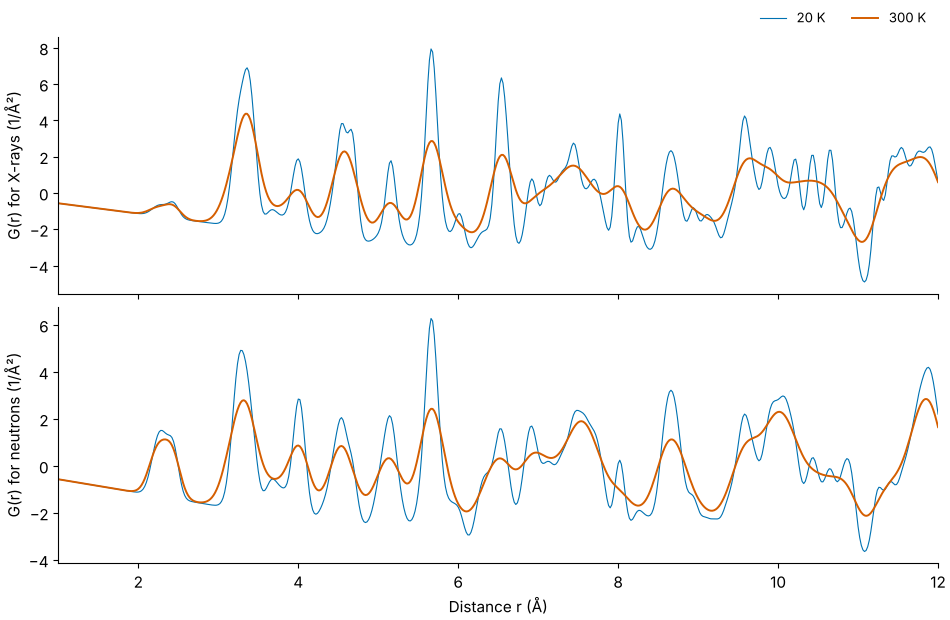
The reduced pair distribution function of F1 at 20 and 300 K, weighted for X-rays and for neutrons. The peaks' widths come from harmonic vibration alone, with no instrument's blur.

### Kinetic energies and isotopes

An atom's kinetic energy K is half of its share of every mode's energy, and its mean force constant is its mass times its mean square angular frequency. K exceeds the classical 3kT/2 by an amount that, when hot, goes as the force constant over the mass, so among one element's sites the stiffest draws the heavy isotopes most. Modes too soft to count elsewhere are given their classical energy here. For a nominal isotope one unit heavier than the element's mean mass m, whether or not it has one, ln β = (K/kT − 3/2)/(m + 1), to first order in the mass. For the first site below at 300 K that is (43.373/25.852 − 1.5)/(19.00 + 1) = 8.89×10⁻³. Between two phases at equilibrium the difference of their 1000 ln β is the vibrational part of the fractionation, per thousand. In the heaviest elements the nucleus's size matters more.

| Element | Atoms | Nearest neighbour (Å) | K at 20 K (meV) | K at 300 K | K at 600 K | Force constant (N/m) | 1000 ln β at 300 K | At 600 K |
| --- | --- | --- | --- | --- | --- | --- | --- | --- |
| F | 2 | 2.206 | 22.673 | 43.373 | 79.901 | 71 | 8.89 | 2.27 |
| F | 2 | 2.273 | 21.258 | 42.762 | 79.583 | 61 | 7.71 | 1.96 |
| Na | 4 | 2.206 | 16.136 | 41.294 | 78.834 | 47 | 4.06 | 1.03 |
| Na | 2 | 2.273 | 15.580 | 41.130 | 78.749 | 44 | 3.79 | 0.96 |
| Na | 2 | 2.333 | 15.317 | 40.960 | 78.660 | 40 | 3.52 | 0.89 |
| Sr | 2 | 2.445 | 10.457 | 39.881 | 78.112 | 77 | 0.48 | 0.12 |
| Te | 2 | 3.244 | 7.781 | 39.343 | 77.840 | 57 | 0.17 | 0.04 |
| Te | 2 | 3.274 | 8.102 | 39.384 | 77.860 | 62 | 0.18 | 0.05 |

## Limits

As a test, six supercells were drawn from the harmonic phonons' own distribution of displacements, with zero-point motion. This is the rms force that the harmonic constants miss in them, as a share of the whole, at the first of 100, 300 and 600 K where it passes 40%. The test's supercell is smaller than the phonons', and has harmonic constants of its own. A large share need not shift an element's mean frequency much.

| T (K) | All atoms of F1 | F | Na | Sr | Te |
| --- | --- | --- | --- | --- | --- |
| 600 | 44% | 47% | 46% | 32% | 41% |

The motion is harmonic, so the peaks are symmetric. These values have no error bar of their own. In F1 44% of the rms force at 600 K isn't harmonic, so its values at that temperature and above are rough. No separate long-range electric term is added to the phonons, so the splitting of longitudinal from transverse optical modes is missing at Γ and rough near it. A shell ends at the widest gap in its distances that begins within 1.35 times the shortest. For loose contacts a small change of structure can move that end far, so their counts and means can't be compared between polymorphs. The Te–F contacts stop at 4.022 Å, and the next is at 5.727 Å.
